# Growing a film: the amorphous limit and substrates: Eu3Nb4CrO16, polymorph S1

The nominal charges in Eu3Nb4CrO16 are Eu +3, Nb +5, Cr +3 and O -2.

Five copies of S1, of 96 atoms each, were melted in the learned potential at 3200 K, which is superheated and no melting point, and held there for 8 ps. Each liquid was relaxed as it stood, and also cooled from 2400 to 640 K at 55 K/ps and then relaxed.

To melt it, the crystal was expanded and heated in steps. The slowest element's mean square displacement in each step, as the median of the five, and then in each held liquid over its second half:
```
1200 K  0.53 Å²
1600 K  0.46 Å²
2000 K  0.88 Å²
2500 K  1.56 Å²
3200 K  4.78 Å²
in the liquids: 3.7 12.3 5.3 7.2 8.7 Å²
```

Energies in meV/atom at 0 K. Strongest Bragg peak (S1 has 0.83; above 0.5 not counted as a glass). Share of the nominal anions bonded to another one.
```
melt  quench   E - E(S1)  V/V(S1)  Bragg peak  paired anions
   1  at once     +215.1     1.08        0.18           0.00
   2  at once     +212.2     1.08        0.21           0.00
   3  at once     +235.8     1.12        0.20           0.00
   4  at once     +193.0     1.06        0.16           0.00
   5  at once     +241.3     1.12        0.11           0.00
   1  cooled      +177.0     1.10        0.22           0.00
   2  cooled      +172.3     1.10        0.15           0.00
   3  cooled      +160.9     1.08        0.16           0.00
   4  cooled      +177.3     1.10        0.19           0.00
   5  cooled      +185.0     1.13        0.14           0.00
at once: 5 glasses, lowest +193.0, mean +219.5, standard deviation 19.5
cooled: 5 glasses, lowest +160.9, mean +174.5, standard deviation 8.9
```

The samples are small and were cooled in picoseconds, so a real amorphous film would lie lower, and the limit is an upper bound. The standard deviation is between melts, and leaves out the error of the potential. Only lattices were compared, with nothing calculated of the interface or of reactions at it. Matches in large cells often arise by chance.

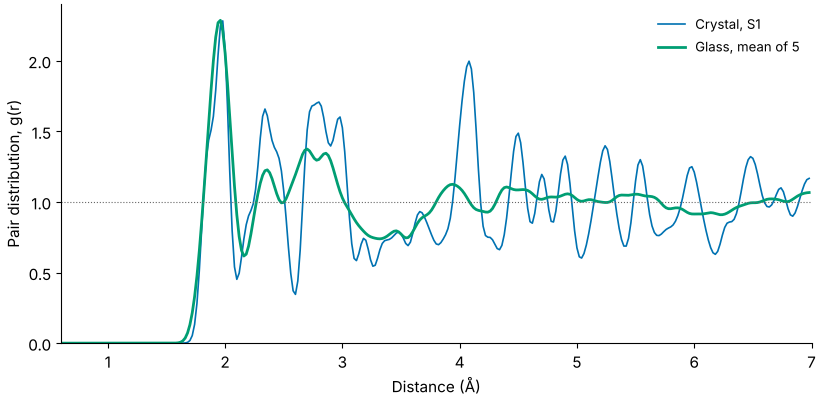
The pair distribution of all atoms in S1 and in the cooled glasses, broadened by 0.05 Å.

Each close polymorph's matches follow. Planes are indexed in the conventional cell on the first line, and a positive strain stretches the film.

```
S1: P2/c, a b c 19.933 5.539 5.246, angles 90.0 94.7 90.0, from the DFT run, which left it unrelaxed
substrate  face        film plane  cells, film:substrate  area (Å²)  film's strains (%)
KTaO3      (1 1 1)     (0 0 1)                       1:4      109.9  +1.67 -2.14
SrTiO3     (1 1 0)     (0 0 1)                       1:5      107.4  -0.49 -2.25
ZnO        (0 0 0 1)   (0 0 1)                      1:12      108.5  +1.04 -2.75
MgO        (1 1 0)     (0 1 0)                       1:8       99.2  -2.10 -2.82
Al2O3      (1 1 -2 0)  (1 1 0)                       1:3      106.6  +1.48 -2.88
LiF        (0 0 1)     (0 0 1)                      1:14      110.7  +1.55 -1.24
substrates that match: 10 of 29, the first 6 shown
```

```
S2: P1, a b c 5.266 5.500 20.038, angles 88.4 87.1 90.0, from DFT
substrate  face        film plane  cells, film:substrate  area (Å²)  film's strains (%)
LaAlO3     (0 1 -1 2)  (0 0 1)                       1:1       28.6  +1.45 -2.70
CaF2       (0 0 1)     (0 0 1)                       1:2       29.3  +2.79 -1.58
KTaO3      (1 1 1)     (1 0 0)                       1:4      109.9  +2.77 -2.97
LiF        (0 0 1)     (1 0 0)                      1:14      110.7  +2.72 -2.15
substrates that match: 4 of 29
```

```
S3: Cc, a b c 40.167 5.524 5.242, angles 90.0 93.3 90.0, from DFT
substrate  face        film plane  cells, film:substrate  area (Å²)  film's strains (%)
AlN        (0 0 0 1)   (0 0 1)                      1:13      108.3  +0.38 -2.76
ZnO        (0 0 0 1)   (2 0 1)                      1:13      117.5  +1.30 -0.21
KTaO3      (0 0 1)     (0 0 1)                       1:7      111.0  +1.94 -1.86
LiF        (0 0 1)     (0 0 1)                      1:14      110.7  +1.81 -1.98
GaAs       (0 0 1)     (0 0 1)                       1:7      111.7  +2.27 -1.55
Ge         (0 0 1)     (0 0 1)                       1:7      111.9  +2.35 -1.46
substrates that match: 6 of 29
```

```
S4: Cc, a b c 40.319 5.511 5.302, angles 90.0 91.2 90.0, from DFT
substrate  face        film plane  cells, film:substrate  area (Å²)  film's strains (%)
CaF2       (0 0 1)     (1 0 0)                       1:2       29.3  +2.10 -1.79
Si         (0 0 1)     (1 0 0)                       1:2       29.5  +2.51 -1.39
GaP        (0 0 1)     (1 0 0)                       1:2       29.6  +2.59 -1.31
LaAlO3     (0 1 -1 2)  (1 0 0)                       1:1       28.6  +0.77 -2.90
NdGaO3     (1 0 1)     (1 0 0)                       2:1       59.6  +2.99 -0.94
AlN        (0 0 0 1)   (0 0 1)                      1:13      108.3  -0.00 -2.53
substrates that match: 12 of 29, the first 6 shown
```

```
S5: Cc, a b c 40.469 5.505 5.301, angles 90.0 94.1 90.0, from DFT
substrate  face        film plane  cells, film:substrate  area (Å²)  film's strains (%)
CaF2       (0 0 1)     (1 0 0)                       1:2       29.3  +2.11 -1.68
Si         (0 0 1)     (1 0 0)                       1:2       29.5  +2.52 -1.28
GaP        (0 0 1)     (1 0 0)                       1:2       29.6  +2.61 -1.20
LaAlO3     (0 1 -1 2)  (1 0 0)                       1:1       28.6  +0.78 -2.79
NdGaO3     (1 0 1)     (1 0 0)                       2:1       59.6  +3.00 -0.83
AlN        (0 0 0 1)   (0 0 1)                      1:13      108.3  -0.37 -2.42
substrates that match: 11 of 29, the first 6 shown
```

Those substrates' conventional cells, in Å, as relaxed in r²SCAN+rVV10:
```
KTaO3    Pm-3m     3.982 3.982 3.982
SrTiO3   Pm-3m     3.897 3.897 3.897
ZnO      P6_3mc    3.231 3.231 5.201
MgO      Fm-3m     4.187 4.187 4.187
Al2O3    R-3c      4.750 4.750 12.962
LiF      Fm-3m     3.977 3.977 3.977
LaAlO3   R-3c      5.351 5.351 13.075
CaF2     Fm-3m     5.413 5.413 5.413
AlN      P6_3mc    3.101 3.101 4.969
GaAs     F-43m     5.649 5.649 5.649
Ge       Fd-3m     5.654 5.654 5.654
Si       Fd-3m     5.434 5.434 5.434
GaP      F-43m     5.439 5.439 5.439
NdGaO3   Pnma      5.504 7.711 5.429
```
